# Adsorption of small molecules: Sr2CdSi6Pb3O18, polymorph F1

The nominal charges in Sr2CdSi6Pb3O18 are Sr +2, Cd +2, Si +4, Pb +2 and O -2.

## Set-up

The slabs are cut from F1-1, the ordering of polymorph F1 that stands for the most weight at 300 K, 58%. Its indices are those of the surface energies.

The adsorption energy is E = E_both − E_slab − E_molecule, which is negative where the molecule binds. It bears on how the crystal takes to air, and on its use as a sensor or a catalyst.

The face is (010), on its best cut. It is in a slab of 60 atoms whose surface cell is 8.45 by 10.90 Å at 89.8°, with one molecule in it. The sites are searched in PET-MAD, an open machine-learned potential trained on r²SCAN, with the D3 dispersion correction added. In each try the molecule is turned at random, lowered at a random place until it touches, and relaxed together with 34 of the slab's atoms. Those over 4 Å under the top are held. Water is also started split, as OH and H. A molecule counts as split if its own bonds have changed. After each try the molecule is taken away and the face relaxed again. If that lies over 0.05 eV under the clean face, the molecule has also set off a change of the face, and E_slab is the changed face's energy. A try doesn't count if it gains over 6 eV, if it only swaps an H with the slab, or if the molecule or a piece of it ends over 4.5 Å from the slab.

## The search

PET-MAD returned −467.5848 eV for the clean slab, and the following for the molecules alone.

| Molecule | Energy (eV) | Bonds (Å) |
| --- | --- | --- |
| H₂O | −15.3019 | O–H 0.96, O–H 0.96 |
| CO₂ | −24.7570 | C–O 1.16, C–O 1.16 |
| CO | −16.0395 | O–C 1.13 |
| NH₃ | −20.7768 | N–H 1.01, N–H 1.01, N–H 1.01 |

### H₂O

The contacts are the shortest distance from each of the molecule's elements to the slab, and name the molecule's atom first. The height is its mean above the face's outermost atom.

| Started | Ended | Energy (eV) | E_slab (eV) | Adsorption energy (eV) | Its bonds (Å) | Closest contacts (Å) | Height (Å) | Face's largest move (Å) | Counts |
| --- | --- | --- | --- | --- | --- | --- | --- | --- | --- |
| whole | whole | −483.6963 | −467.5848 | −0.810 | O–H 0.96, O–H 0.98 | H–O 1.84, O–Sr 2.60 | 1.95 | 0.15 | yes |
| whole | whole | −483.6958 | −467.5848 | −0.809 | O–H 0.96, O–H 0.98 | H–O 1.84, O–Sr 2.60 | 1.95 | 0.15 | yes |
| split | whole | −483.6926 | −467.5848 | −0.806 | O–H 0.96, O–H 0.98 | H–O 1.84, O–Sr 2.59 | 1.97 | 0.16 | yes |
| whole | whole | −483.6895 | −467.5848 | −0.803 | O–H 0.96, O–H 0.98 | H–O 1.84, O–Sr 2.60 | 1.93 | 0.15 | yes |
| whole | whole | −483.6308 | −467.5848 | −0.744 | O–H 0.96, O–H 0.98 | H–O 1.80, O–Sr 2.60 | 2.02 | 0.14 | yes |
| whole | whole | −483.5126 | −467.5848 | −0.626 | O–H 0.96, O–H 0.97 | H–O 2.01, O–Cd 2.41 | 1.59 | 0.11 | yes |
| whole | whole | −483.5123 | −467.5848 | −0.626 | O–H 0.96, O–H 0.97 | H–O 1.92, O–Cd 2.41 | 1.69 | 0.13 | yes |
| split | whole | −483.5119 | −467.5848 | −0.625 | O–H 0.96, O–H 0.97 | H–O 1.96, O–Cd 2.41 | 1.61 | 0.10 | yes |
| split | whole | −483.4744 | −467.5848 | −0.588 | O–H 0.96, O–H 0.98 | H–O 1.92, O–Cd 2.44 | 1.61 | 0.11 | yes |
| split | whole | −483.3643 | −467.5848 | −0.478 | O–H 0.96, O–H 0.98 | H–O 1.89, O–O 2.85 | 1.68 | 0.10 | yes |
| split | whole | −483.3606 | −467.5848 | −0.474 | O–H 0.96, O–H 0.97 | H–O 1.93, O–O 2.87 | 1.60 | 0.09 | yes |
| whole | whole | −483.3596 | −467.5848 | −0.473 | O–H 0.96, O–H 0.97 | H–O 1.91, O–O 2.85 | 1.59 | 0.08 | yes |
| whole | whole | −483.3575 | −467.5848 | −0.471 | O–H 0.96, O–H 0.98 | H–O 1.94, O–Pb 2.89 | 1.60 | 0.09 | yes |
| split | whole | −483.3570 | −467.5848 | −0.470 | O–H 0.96, O–H 0.98 | H–O 1.95, O–Pb 2.90 | 1.58 | 0.10 | yes |
| split | whole | −483.3554 | −467.5848 | −0.469 | O–H 0.96, O–H 0.97 | H–O 1.97, O–Pb 2.90 | 1.55 | 0.09 | yes |
| whole | whole | −483.3329 | −467.5848 | −0.446 | O–H 0.96, O–H 0.97 | H–O 1.99, O–O 2.81 | 2.04 | 0.07 | yes |
| whole | whole | −483.3277 | −467.5848 | −0.441 | O–H 0.96, O–H 0.98 | H–O 1.87, O–O 2.73 | 2.11 | 0.08 | yes |
| split | whole | −483.3162 | −467.5848 | −0.429 | O–H 0.96, O–H 0.98 | H–O 1.82, O–O 2.70 | 2.21 | 0.08 | yes |
| whole | whole | −483.3034 | −467.5848 | −0.417 | O–H 0.96, O–H 0.97 | H–O 1.87, O–O 2.74 | 2.33 | 0.08 | yes |
| whole | whole | −483.2973 | −467.5848 | −0.411 | O–H 0.96, O–H 0.98 | H–O 1.77, O–O 2.65 | 2.29 | 0.07 | yes |
| whole | whole | −483.2963 | −467.5848 | −0.410 | O–H 0.96, O–H 0.98 | H–O 1.81, O–O 2.68 | 2.19 | 0.09 | yes |
| whole | whole | −483.1062 | −467.5848 | −0.219 | O–H 0.96, O–H 0.96 | H–O 2.31, O–O 2.96 | 2.40 | 0.03 | yes |
| split | split | −482.3414 | −467.5848 | 0.545 | O–H 0.98 | H–O 0.98, O–Pb 2.23 | −0.54 | 1.83 | yes, though still falling |
| split | split | −482.2330 | −467.5848 | 0.654 | O–H 0.96 | H–O 0.98, O–Pb 2.40 | 0.38 | 0.85 | yes |
| split | split | −482.1261 | −467.5848 | 0.761 | O–H 0.96 | H–O 0.96, O–Si 1.93 | 1.14 | 0.45 | yes |
| split | split | −481.8533 | −467.5848 | 1.033 | O–H 0.96 | H–O 0.97, O–Si 1.92 | 0.77 | 0.42 | yes |
| split | split | −481.6214 | −467.5848 | 1.265 | O–H 0.95 | H–O 0.97, O–Sr 2.21 | 1.43 | 0.75 | yes |
| split | split | −478.6091 | −467.5848 | 4.278 | H–H 0.75 | O–O 1.50, H–O 2.47 | 1.94 | 0.18 | yes |

### CO₂

| Started | Ended | Energy (eV) | E_slab (eV) | Adsorption energy (eV) | Its bonds (Å) | Closest contacts (Å) | Height (Å) | Face's largest move (Å) | Counts |
| --- | --- | --- | --- | --- | --- | --- | --- | --- | --- |
| whole | whole | −492.9560 | −467.5848 | −0.614 | C–O 1.15, C–O 1.17 | O–Sr 2.74, C–O 2.79 | 2.50 | 0.11 | yes |
| whole | whole | −492.9461 | −467.5848 | −0.604 | C–O 1.15, C–O 1.17 | O–Sr 2.75, C–O 2.82 | 2.49 | 0.13 | yes |
| whole | whole | −492.9272 | −467.5848 | −0.585 | C–O 1.15, C–O 1.17 | O–Sr 2.73, C–O 2.99 | 2.51 | 0.09 | yes |
| whole | whole | −492.8966 | −467.5848 | −0.555 | C–O 1.15, C–O 1.16 | O–Sr 2.71, C–O 3.54 | 2.52 | 0.08 | yes |
| whole | whole | −492.8904 | −467.5848 | −0.549 | C–O 1.15, C–O 1.17 | C–O 2.70, O–Sr 2.76 | 2.58 | 0.09 | yes |
| whole | whole | −492.8317 | −467.5848 | −0.490 | C–O 1.16, C–O 1.16 | O–Cd 2.67, C–O 3.26 | 2.12 | 0.04 | yes |
| whole | whole | −492.8302 | −467.5848 | −0.488 | C–O 1.16, C–O 1.16 | O–Cd 2.68, C–Cd 3.27 | 2.15 | 0.07 | yes |
| whole | whole | −492.8222 | −467.5848 | −0.480 | C–O 1.16, C–O 1.16 | C–O 2.83, O–O 3.02 | 2.45 | 0.04 | yes |
| whole | whole | −492.8215 | −467.5848 | −0.480 | C–O 1.16, C–O 1.16 | O–Cd 2.71, C–O 2.78 | 2.41 | 0.04 | yes |
| whole | whole | −492.8155 | −467.5848 | −0.474 | C–O 1.16, C–O 1.16 | C–O 2.81, O–O 3.03 | 2.47 | 0.06 | yes |
| whole | whole | −492.8121 | −467.5848 | −0.470 | C–O 1.16, C–O 1.16 | C–O 2.73, O–Cd 2.74 | 2.43 | 0.04 | yes |
| whole | whole | −492.7898 | −467.5848 | −0.448 | C–O 1.16, C–O 1.17 | O–Cd 2.64, C–O 2.92 | 2.33 | 0.05 | yes |
| whole | whole | −492.7863 | −467.5848 | −0.445 | C–O 1.16, C–O 1.16 | O–Cd 2.67, C–O 3.08 | 2.30 | 0.05 | yes |
| whole | whole | −492.7511 | −467.5848 | −0.409 | C–O 1.16, C–O 1.16 | C–O 2.89, O–O 3.09 | 2.55 | 0.04 | yes |

### CO

| Started | Ended | Energy (eV) | E_slab (eV) | Adsorption energy (eV) | Its bonds (Å) | Closest contacts (Å) | Height (Å) | Face's largest move (Å) | Counts |
| --- | --- | --- | --- | --- | --- | --- | --- | --- | --- |
| whole | whole | −483.9601 | −467.5848 | −0.336 | O–C 1.12 | C–Sr 3.01, O–O 3.76 | 2.53 | 0.05 | yes |
| whole | whole | −483.9432 | −467.5848 | −0.319 | O–C 1.12 | C–Cd 2.61, O–O 3.41 | 2.20 | 0.08 | yes |
| whole | whole | −483.9374 | −467.5848 | −0.313 | O–C 1.12 | C–Cd 2.65, O–O 3.51 | 2.13 | 0.07 | yes |
| whole | whole | −483.9285 | −467.5848 | −0.304 | O–C 1.12 | C–Cd 2.62, O–Cd 3.70 | 2.48 | 0.05 | yes |
| whole | whole | −483.9116 | −467.5848 | −0.287 | O–C 1.12 | C–O 2.90, O–O 3.39 | 2.82 | 0.04 | yes |
| whole | whole | −483.8823 | −467.5848 | −0.258 | O–C 1.13 | O–Sr 2.86, C–O 3.09 | 2.40 | 0.04 | yes |
| whole | whole | −483.8496 | −467.5848 | −0.225 | O–C 1.13 | O–Cd 3.13, C–O 3.19 | 2.21 | 0.03 | yes |
| whole | whole | −483.8495 | −467.5848 | −0.225 | O–C 1.13 | O–Cd 3.09, C–O 3.32 | 2.21 | 0.03 | yes |
| whole | whole | −483.8174 | −467.5848 | −0.193 | O–C 1.13 | C–O 2.95, O–O 3.11 | 2.82 | 0.02 | yes |
| whole | whole | −483.8159 | −467.5848 | −0.192 | O–C 1.13 | C–O 3.02, O–O 3.11 | 2.73 | 0.03 | yes |
| whole | whole | −483.7763 | −467.5848 | −0.152 | O–C 1.13 | C–O 3.17, O–O 3.31 | 2.71 | 0.03 | yes |
| whole | whole | −483.7625 | −467.5848 | −0.138 | O–C 1.13 | C–O 2.98, O–O 3.38 | 2.82 | 0.04 | yes |
| whole | whole | −483.7500 | −467.5848 | −0.126 | O–C 1.13 | C–O 3.30, O–O 3.32 | 3.08 | 0.05 | yes |
| whole | whole | −483.7448 | −467.5848 | −0.121 | O–C 1.13 | C–O 3.13, O–O 3.45 | 3.06 | 0.01 | yes |

### NH₃

| Started | Ended | Energy (eV) | E_slab (eV) | Adsorption energy (eV) | Its bonds (Å) | Closest contacts (Å) | Height (Å) | Face's largest move (Å) | Counts |
| --- | --- | --- | --- | --- | --- | --- | --- | --- | --- |
| whole | whole | −489.1772 | −467.5848 | −0.816 | N–H 1.01, N–H 1.01, N–H 1.01 | N–Cd 2.36, H–O 2.44 | 1.92 | 0.14 | yes |
| whole | whole | −489.1767 | −467.5848 | −0.815 | N–H 1.01, N–H 1.01, N–H 1.01 | H–O 2.33, N–Cd 2.36 | 1.90 | 0.14 | yes |
| whole | whole | −489.1766 | −467.5848 | −0.815 | N–H 1.01, N–H 1.01, N–H 1.01 | H–O 2.36, N–Cd 2.36 | 1.90 | 0.14 | yes |
| whole | whole | −489.1741 | −467.5848 | −0.813 | N–H 1.01, N–H 1.01, N–H 1.01 | H–O 2.31, N–Cd 2.37 | 1.89 | 0.16 | yes |
| whole | whole | −489.1345 | −467.5848 | −0.773 | N–H 1.01, N–H 1.01, N–H 1.02 | H–O 2.18, N–Sr 2.75 | 2.19 | 0.13 | yes |
| whole | whole | −489.1291 | −467.5848 | −0.768 | N–H 1.01, N–H 1.01, N–H 1.02 | H–O 2.34, N–Sr 2.76 | 2.23 | 0.12 | yes |
| whole | whole | −489.1057 | −467.5848 | −0.744 | N–H 1.01, N–H 1.01, N–H 1.02 | H–O 2.67, N–Sr 2.74 | 2.22 | 0.12 | yes |
| whole | whole | −488.8241 | −467.5848 | −0.463 | N–H 1.01, N–H 1.01, N–H 1.02 | H–O 2.17, N–Pb 2.85 | 2.05 | 0.11 | yes |
| whole | whole | −488.7896 | −467.5848 | −0.428 | N–H 1.01, N–H 1.01, N–H 1.01 | H–O 2.27, N–Pb 2.78 | 2.55 | 0.10 | yes |
| whole | whole | −488.7577 | −467.5848 | −0.396 | N–H 1.01, N–H 1.01, N–H 1.01 | H–O 2.36, N–Pb 2.80 | 2.55 | 0.10 | yes |
| whole | whole | −488.7546 | −467.5848 | −0.393 | N–H 1.01, N–H 1.01, N–H 1.01 | H–O 2.33, N–Pb 2.80 | 2.58 | 0.11 | yes |
| whole | whole | −488.7389 | −467.5848 | −0.377 | N–H 1.00, N–H 1.01, N–H 1.01 | H–O 2.28, N–Sr 2.96 | 1.97 | 0.04 | yes |
| whole | whole | −488.7045 | −467.5848 | −0.343 | N–H 1.01, N–H 1.01, N–H 1.01 | H–O 2.17, N–Cd 3.06 | 1.94 | 0.04 | yes |
| whole | whole | −488.5154 | −467.5848 | −0.154 | N–H 1.01, N–H 1.01, N–H 1.01 | H–O 2.16, N–O 3.14 | 2.42 | 0.04 | yes |

For the most strongly bound try, NH₃, E = −489.1772 − (−467.5848) − (−20.7768) = −0.816 eV. The whole search took 7 minutes on a machine with 60 CPU cores.

## The check in DFT

These lowest tries are run as they are in r²SCAN+rVV10, with a dipole correction, a 600 eV cutoff and a 2×1×1 mesh. Forces remain, since DFT relaxes nothing here and the held atoms never moved. For the clean slab VASP printed:

```
       N       E                     dE             d eps       ncg     rms          rms(c)
DAV:   1    -0.921342100094E+03   -0.92134E+03   -0.12712E+01  1544   0.172E+01    0.174E+01
DAV:   2    -0.921324142964E+03    0.17957E-01   -0.89158E-01  1864   0.402E+00    0.105E+01
DAV:   3    -0.921309358426E+03    0.14785E-01   -0.44419E-01  1840   0.266E+00    0.131E+00
DAV:   4    -0.921292705831E+03    0.16653E-01   -0.99052E-02  1896   0.151E+00    0.684E-01
DAV:   5    -0.921292807418E+03   -0.10159E-03   -0.18028E-02  1920   0.508E-01    0.280E-01
DAV:   6    -0.921292614815E+03    0.19260E-03   -0.19358E-03  1672   0.222E-01    0.941E-02
DAV:   7    -0.921292860416E+03   -0.24560E-03   -0.54511E-04  1512   0.970E-02    0.636E-02
DAV:   8    -0.921292971712E+03   -0.11130E-03   -0.71069E-05   832   0.587E-02    0.463E-02
DAV:   9    -0.921293145297E+03   -0.17358E-03   -0.23774E-04  1088   0.617E-02    0.162E-02
DAV:  10    -0.921293180589E+03   -0.35293E-04   -0.40425E-05   872   0.423E-02
   1 F= -.92129318E+03 E0= -.92129318E+03  d E =-.117942E-20

  FREE ENERGIE OF THE ION-ELECTRON SYSTEM (eV)
  ---------------------------------------------------
  free  energy   TOTEN  =      -921.29318059 eV

  energy  without entropy=     -921.29318059  energy(sigma->0) =     -921.29318059

 dipolmoment           0.000000      0.000000      0.020533 electrons x Angstroem
```

With NH₃:

```
       N       E                     dE             d eps       ncg     rms          rms(c)
DAV:   1    -0.942351033506E+03   -0.94235E+03   -0.12916E+01  1624   0.171E+01    0.177E+01
DAV:   2    -0.942334335363E+03    0.16698E-01   -0.90730E-01  1888   0.392E+00    0.106E+01
DAV:   3    -0.942317808342E+03    0.16527E-01   -0.43191E-01  1936   0.257E+00    0.128E+00
DAV:   4    -0.942302082736E+03    0.15726E-01   -0.93709E-02  1968   0.143E+00    0.678E-01
DAV:   5    -0.942302191145E+03   -0.10841E-03   -0.17815E-02  1976   0.500E-01    0.288E-01
DAV:   6    -0.942301965774E+03    0.22537E-03   -0.19406E-03  1784   0.215E-01    0.953E-02
DAV:   7    -0.942302227523E+03   -0.26175E-03   -0.58048E-04  1528   0.978E-02    0.649E-02
DAV:   8    -0.942302349261E+03   -0.12174E-03   -0.74135E-05   880   0.605E-02    0.469E-02
DAV:   9    -0.942302552721E+03   -0.20346E-03   -0.27964E-04  1112   0.639E-02    0.207E-02
DAV:  10    -0.942302570988E+03   -0.18267E-04   -0.43292E-05   912   0.425E-02
   1 F= -.94230257E+03 E0= -.94230257E+03  d E =-.123818E-42

  FREE ENERGIE OF THE ION-ELECTRON SYSTEM (eV)
  ---------------------------------------------------
  free  energy   TOTEN  =      -942.30257099 eV

  energy  without entropy=     -942.30257099  energy(sigma->0) =     -942.30257099

 dipolmoment           0.000000      0.000000     -0.402800 electrons x Angstroem

 POSITION                                       TOTAL-FORCE (eV/Angst)
 -----------------------------------------------------------------------------------
      4.64375     10.39239     16.81838        -0.005658     -0.096103     -0.003821
      5.47731      0.83600     17.19697         0.068428      0.038532      0.077782
      3.83517      0.90111     17.21607        -0.055091      0.031318      0.048066
      4.63657      0.50033     16.74840         0.004338      0.009966     -0.124216
      6.16182      8.38174      8.10251        -0.008256     -0.014219      0.014656
      1.88287      3.20645      8.21851         0.019816     -0.001930     -0.031327
      0.45816      8.18378      8.14219         0.023234      0.028860      0.003691
      3.18845      8.39415      8.18640        -0.002064     -0.019447      0.057211
      7.41170      3.20087      8.22027        -0.022072     -0.035015     -0.016885
      4.65821      2.95053      8.21275         0.010549      0.031646      0.003889
      3.01202      1.05023      9.13432        -0.003426      0.059892     -0.043298
      6.28772      1.04157      9.17095        -0.003509      0.042375     -0.029166
      2.01902      6.28351      9.19701         0.018459      0.059174      0.008732
      7.30418      6.32121      9.23770        -0.021861      0.021625      0.006876
      7.58842      8.76058     10.31903         0.213101     -0.015079      0.556794
      1.73973      8.64775     10.41180        -0.188243      0.023515      0.023394
      3.36027      3.36961     10.43975         0.052933     -0.007547      0.139429
      5.95529      3.35543     10.46410        -0.117720      0.072195      0.011871
      0.34880      1.59162     10.71319         0.101151      0.029592     -0.325145
      4.73038      7.05025     10.80725        -0.030741     -0.304055     -0.498573
      0.41756      4.30321     11.04726         0.014561     -0.034766      0.239936
      4.72017      9.75766     11.04818        -0.061429      0.173366     -0.181619
      0.37278      7.13985     12.14625         0.000674     -0.056776      0.039385
      4.62844      1.68002     12.11055         0.003968     -0.023110      0.061453
      0.36636      9.83631     12.40844        -0.002355      0.007937     -0.002472
      4.69460      4.37791     12.51779        -0.008515      0.022349      0.015655
      7.56908      2.63825     12.74811        -0.038594      0.022026      0.030736
      1.71435      2.66054     12.73316         0.010556      0.013904      0.045076
      3.38187      8.21005     12.79291        -0.032519      0.032759      0.041786
      5.97148      8.14715     12.82305         0.033913      0.050244      0.037232
      6.29999     10.56729     13.91621        -0.036480      0.057050      0.015644
      3.05521     10.59618     13.93994         0.020265      0.072401      0.027524
      7.22981      4.97512     14.00319         0.002159      0.035783     -0.009835
      2.06467      4.97023     14.03920        -0.010867      0.044469     -0.005258
      0.41910      3.07876     14.97630         0.001371     -0.011056      0.051257
      6.11976      2.83160     14.99659        -0.032432     -0.039587      0.035637
      1.93190      8.50431     15.02385        -0.014203     -0.022974      0.037075
      4.66136      8.74281     15.02494        -0.006763      0.004380      0.071608
      3.17149      2.82062     14.98398         0.025666     -0.054491      0.019753
      7.38220      8.49837     15.07506         0.030266      0.005683      0.033475
      7.46714      7.89610      8.89245        -0.080266     -0.032176     -0.013076
      3.20485      2.64487      8.94584        -0.023047     -0.009670      0.031074
      1.86824      7.88273      8.93458         0.036636     -0.089502     -0.086972
      6.10166      2.63236      8.96401        -0.004473     -0.034798      0.000018
      0.40667      8.57090     11.40989        -0.014821      0.076211     -0.073433
      4.64270      3.15456     11.47739         0.023642      0.047459     -0.055007
      0.41412      2.84190     11.71661        -0.025955     -0.060724     -0.012199
      4.68806      8.32781     11.77299        -0.000338     -0.114033      0.031010
      7.41611      3.39003     14.23152         0.036374     -0.050448     -0.067492
      3.23177      9.01521     14.24322        -0.012049     -0.043008     -0.100311
      1.86783      3.37807     14.23105        -0.016014     -0.015219     -0.048958
      6.10178      9.00126     14.25553         0.030402     -0.048807     -0.083392
      4.69554     10.25182      8.57399         0.000581     -0.025797     -0.059515
      6.71762      0.30522     11.55413         0.028077     -0.000658      0.001340
      6.77906      5.69912     11.62613        -0.023298      0.005978     -0.036326
      0.42305      6.64972     14.60024        -0.006972      0.056166      0.036796
      0.41114      4.79637      8.77577         0.006058      0.028936      0.114720
      4.65719      1.16955     14.48049         0.011105      0.018033     -0.047493
      0.43014      1.33268      8.41971         0.021124      0.045577      0.051684
      4.66553      6.58062      8.49755         0.055222      0.065412      0.025284
      2.36007      5.72249     11.60340         0.027717      0.009320     -0.015333
      2.70823      0.28930     11.58010        -0.019588     -0.029605     -0.018222
      0.42323     10.31572     14.67015         0.007992     -0.016018     -0.038242
      4.63560      4.66611     14.77863        -0.010719     -0.037516     -0.019963
 -----------------------------------------------------------------------------------
    total drift:                               -0.007148      0.032751     -0.006244
```

For NH₃ alone:

```
  FREE ENERGIE OF THE ION-ELECTRON SYSTEM (eV)
  ---------------------------------------------------
  free  energy   TOTEN  =       -20.19720939 eV

  energy  without entropy=      -20.19720939  energy(sigma->0) =      -20.19720939
```

So E = −942.3026 − (−921.2932) − (−20.1972) = −0.812 eV, against PET-MAD's −0.816. The largest force on the molecule's atoms is 0.12 eV/Å.

With H₂O:

```
       N       E                     dE             d eps       ncg     rms          rms(c)
DAV:   1    -0.937192117470E+03   -0.93719E+03   -0.12783E+01  1616   0.171E+01    0.172E+01
DAV:   2    -0.937175014893E+03    0.17103E-01   -0.89348E-01  1920   0.392E+00    0.103E+01
DAV:   3    -0.937159238113E+03    0.15777E-01   -0.41441E-01  1912   0.251E+00    0.120E+00
DAV:   4    -0.937144186035E+03    0.15052E-01   -0.86692E-02  1976   0.138E+00    0.595E-01
DAV:   5    -0.937144320934E+03   -0.13490E-03   -0.14838E-02  1960   0.460E-01    0.245E-01
DAV:   6    -0.937144214246E+03    0.10669E-03   -0.14953E-03  1808   0.189E-01    0.956E-02
DAV:   7    -0.937144402665E+03   -0.18842E-03   -0.37857E-04  1368   0.849E-02    0.602E-02
DAV:   8    -0.937144506703E+03   -0.10404E-03   -0.77155E-05   888   0.631E-02    0.394E-02
DAV:   9    -0.937144638659E+03   -0.13196E-03   -0.17169E-04  1008   0.536E-02    0.158E-02
DAV:  10    -0.937144669307E+03   -0.30648E-04   -0.40741E-05   896   0.412E-02
   1 F= -.93714467E+03 E0= -.93714467E+03  d E =-.293188E-24

  FREE ENERGIE OF THE ION-ELECTRON SYSTEM (eV)
  ---------------------------------------------------
  free  energy   TOTEN  =      -937.14466931 eV

  energy  without entropy=     -937.14466931  energy(sigma->0) =     -937.14466931

 dipolmoment           0.000000      0.000000     -0.240779 electrons x Angstroem

 POSITION                                       TOTAL-FORCE (eV/Angst)
 -----------------------------------------------------------------------------------
      8.43101      4.98122     17.71276         0.005275     -0.001933      0.012139
      0.40565      4.20104     16.43613        -0.000447     -0.006767      0.008960
      6.16182      8.38174      8.10251        -0.009160      0.003657      0.012764
      1.88287      3.20645      8.21851         0.020843     -0.026219     -0.032144
      0.45816      8.18378      8.14219         0.022546      0.042961      0.001141
      3.18845      8.39415      8.18640        -0.002042      0.005135      0.058739
      7.41170      3.20087      8.22027        -0.017685     -0.046684     -0.015488
      4.65821      2.95053      8.21275         0.005086      0.018240      0.003360
      3.01202      1.05023      9.13432        -0.026864      0.008270      0.013329
      6.28772      1.04157      9.17095         0.010326      0.031107     -0.014543
      2.01902      6.28351      9.19701         0.010604      0.070130      0.047815
      7.30418      6.32121      9.23770        -0.021910      0.013913      0.034646
      7.58842      8.76058     10.31903         0.256383     -0.034511      0.603632
      1.73973      8.64775     10.41180        -0.223605      0.029100      0.076103
      3.36027      3.36961     10.43975        -0.006112      0.029373      0.088784
      5.95529      3.35543     10.46410        -0.053588      0.133419     -0.023766
      0.34880      1.59162     10.71319         0.102913     -0.067972     -0.448133
      4.73038      7.05025     10.80725        -0.012464     -0.288195     -0.439058
      0.41756      4.30321     11.04726         0.001955     -0.090832      0.337914
      4.72017      9.75766     11.04818        -0.088614      0.247605     -0.274751
      0.37668      7.13727     12.15742         0.004801     -0.058549      0.063581
      4.62712      1.67178     12.07614         0.025381     -0.014582      0.068876
      0.36861      9.84039     12.40265         0.006331      0.021011      0.010582
      4.70190      4.35966     12.53510        -0.017067      0.038023      0.042907
      7.57417      2.61716     12.74777        -0.048242      0.032811      0.064604
      1.70842      2.63671     12.73087         0.020075      0.033574      0.079042
      3.38487      8.22285     12.78969        -0.045686      0.020300      0.053021
      5.98329      8.16910     12.81058         0.040803      0.023309      0.068314
      6.27110     10.57866     13.93920        -0.026007      0.057010      0.025352
      3.10568     10.60150     13.96462         0.005045      0.068297      0.032419
      7.22656      4.94999     14.00464         0.008457      0.051864      0.017208
      2.07708      4.94045     14.04027        -0.025870      0.022357      0.044403
      0.42116      3.06461     14.98623        -0.000227     -0.017063      0.022675
      6.11338      2.79065     14.98585        -0.009970     -0.022225      0.071287
      1.93373      8.50625     15.00691        -0.012849     -0.007679      0.038175
      4.67412      8.70479     15.01943        -0.014219     -0.025011      0.115219
      3.18331      2.77422     14.96530         0.010440     -0.042239      0.047066
      7.40321      8.50344     15.04953         0.008549      0.017770      0.040013
      0.41783      5.08179     16.86317         0.004725     -0.013835      0.026175
      7.46714      7.89610      8.89245        -0.076643     -0.054885     -0.007170
      3.20485      2.64487      8.94584        -0.019044      0.051778      0.066334
      1.86824      7.88273      8.93458         0.033785     -0.143108     -0.104824
      6.10166      2.63236      8.96401        -0.000512     -0.029326      0.005756
      0.40595      8.56442     11.41658        -0.016884      0.073017     -0.081940
      4.64208      3.16026     11.47031         0.018069      0.010382     -0.088111
      0.41348      2.84071     11.71179        -0.023935     -0.074911     -0.056332
      4.69099      8.32824     11.77333         0.010180     -0.105875     -0.024333
      7.40428      3.36873     14.22105         0.028242     -0.063869     -0.107679
      3.25081      9.01005     14.25525        -0.010980     -0.009606     -0.106645
      1.88179      3.35049     14.21864        -0.014006     -0.018166     -0.090385
      6.10347      8.99984     14.26095         0.028278     -0.025780     -0.100337
      4.69554     10.25182      8.57399         0.017979     -0.040262     -0.083054
      6.72513      0.28303     11.54977         0.046563      0.002130     -0.042874
      6.78726      5.71256     11.64589        -0.019278      0.028804     -0.054982
      0.43097      6.60690     14.76336        -0.018874      0.049814     -0.039880
      0.41114      4.79637      8.77577         0.016641      0.062521      0.117360
      4.66436      1.20400     14.34863         0.006205     -0.037118     -0.051081
      0.43014      1.33268      8.41971         0.006083      0.056745      0.024887
      4.66553      6.58062      8.49755         0.047952      0.042278      0.054061
      2.33648      5.74962     11.63051         0.033764      0.022891     -0.064362
      2.69493      0.25769     11.56626        -0.033970     -0.022595     -0.055150
      0.43536     10.29496     14.68433         0.018474     -0.024911     -0.021148
      4.62648      4.65620     14.79991         0.013999     -0.004889     -0.070472
 -----------------------------------------------------------------------------------
    total drift:                                0.000508      0.011223     -0.000520
```

For H₂O alone:

```
  FREE ENERGIE OF THE ION-ELECTRON SYSTEM (eV)
  ---------------------------------------------------
  free  energy   TOTEN  =       -15.06444121 eV

  energy  without entropy=      -15.06444121  energy(sigma->0) =      -15.06444121
```

So E = −937.1447 − (−921.2932) − (−15.0644) = −0.787 eV, against PET-MAD's −0.810. The largest force on the molecule's atoms is 0.03 eV/Å.

With CO₂:

```
       N       E                     dE             d eps       ncg     rms          rms(c)
DAV:   1    -0.946957876243E+03   -0.94696E+03   -0.13031E+01  1632   0.173E+01    0.172E+01
DAV:   2    -0.946932987314E+03    0.24889E-01   -0.91172E-01  1960   0.391E+00    0.103E+01
DAV:   3    -0.946919278887E+03    0.13708E-01   -0.41850E-01  1936   0.243E+00    0.119E+00
DAV:   4    -0.946903997227E+03    0.15282E-01   -0.87264E-02  1992   0.138E+00    0.582E-01
DAV:   5    -0.946904149272E+03   -0.15205E-03   -0.14691E-02  2008   0.451E-01    0.242E-01
DAV:   6    -0.946904043112E+03    0.10616E-03   -0.15380E-03  1784   0.187E-01    0.953E-02
DAV:   7    -0.946904219339E+03   -0.17623E-03   -0.33783E-04  1304   0.855E-02    0.572E-02
DAV:   8    -0.946904289166E+03   -0.69827E-04   -0.10827E-04   960   0.688E-02    0.363E-02
DAV:   9    -0.946904392133E+03   -0.10297E-03   -0.15762E-04  1008   0.539E-02    0.130E-02
DAV:  10    -0.946904444922E+03   -0.52790E-04   -0.46644E-05   928   0.430E-02
   1 F= -.94690444E+03 E0= -.94690444E+03  d E =-.283652E-20

  FREE ENERGIE OF THE ION-ELECTRON SYSTEM (eV)
  ---------------------------------------------------
  free  energy   TOTEN  =      -946.90444492 eV

  energy  without entropy=     -946.90444492  energy(sigma->0) =     -946.90444492

 dipolmoment           0.000000      0.000000     -0.127510 electrons x Angstroem

 POSITION                                       TOTAL-FORCE (eV/Angst)
 -----------------------------------------------------------------------------------
      0.45811      4.12478     17.54289        -0.029437     -0.097084     -0.114269
      6.16182      8.38174      8.10251        -0.007945     -0.002901      0.013026
      1.88287      3.20645      8.21851         0.019002     -0.017572     -0.032933
      0.45816      8.18378      8.14219         0.026224      0.038813      0.003954
      3.18845      8.39415      8.18640        -0.006407     -0.003488      0.060735
      7.41170      3.20087      8.22027        -0.015855     -0.042704     -0.017777
      4.65821      2.95053      8.21275         0.003625      0.021853     -0.000137
      3.01202      1.05023      9.13432        -0.030164      0.010910      0.020532
      6.28772      1.04157      9.17095         0.011752      0.027796     -0.010231
      2.01902      6.28351      9.19701         0.014298      0.069309      0.047016
      7.30418      6.32121      9.23770        -0.023125      0.017936      0.033239
      7.58842      8.76058     10.31903         0.277169     -0.040952      0.634423
      1.73973      8.64775     10.41180        -0.222003      0.030355      0.082413
      3.36027      3.36961     10.43975        -0.024026      0.021381      0.053104
      5.95529      3.35543     10.46410        -0.065338      0.125561     -0.056910
      0.34880      1.59162     10.71319         0.096316     -0.088398     -0.449103
      4.73038      7.05025     10.80725        -0.031585     -0.251781     -0.411067
      0.41756      4.30321     11.04726         0.003085     -0.010146      0.280993
      4.72017      9.75766     11.04818        -0.082984      0.229628     -0.244453
      0.37819      7.13759     12.15779        -0.012876     -0.056276      0.088413
      4.62830      1.67216     12.07847         0.004439     -0.027065      0.084251
      0.36768      9.83900     12.40682         0.010451      0.031223      0.013750
      4.69588      4.36656     12.52389        -0.008929      0.039682      0.096959
      7.55939      2.63050     12.73519        -0.011401      0.037227      0.120716
      1.70873      2.64266     12.72560         0.010942      0.028599      0.111563
      3.38129      8.22612     12.79097        -0.032631      0.025656      0.049742
      5.97744      8.16226     12.81673         0.027046      0.051640      0.059623
      6.26812     10.57586     13.94249        -0.034730      0.053938      0.026347
      3.09935     10.60443     13.96865         0.003548      0.044606      0.045240
      7.21743      4.95862     14.00739         0.037949      0.035151      0.066552
      2.07503      4.94357     14.04087        -0.051042      0.026807      0.078241
      0.41169      3.06065     14.96662         0.003359     -0.027865      0.048308
      6.10190      2.80117     14.97534         0.017542     -0.034264      0.065014
      1.92670      8.50334     15.00487        -0.011733     -0.032015      0.041302
      4.66689      8.70834     15.02713         0.003296     -0.029672      0.058682
      3.17564      2.78125     14.96828        -0.017695     -0.040521      0.042784
      7.40032      8.49954     15.04873         0.011150     -0.022972      0.053670
      0.40390      5.18988     17.07091         0.013350      0.170837      0.013616
      0.50851      3.08815     18.04448         0.017892     -0.080973      0.110392
      7.46714      7.89610      8.89245        -0.077770     -0.049734     -0.008733
      3.20485      2.64487      8.94584        -0.024324      0.029489      0.062694
      1.86824      7.88273      8.93458         0.033168     -0.129088     -0.112540
      6.10166      2.63236      8.96401         0.000864     -0.033099      0.014619
      0.40722      8.56636     11.41736        -0.046207      0.065744     -0.094389
      4.64161      3.15817     11.46918         0.040732      0.033871     -0.098844
      0.40965      2.84158     11.71132        -0.013197     -0.069114     -0.044791
      4.68874      8.32903     11.77466         0.006448     -0.124740     -0.035470
      7.40366      3.37336     14.21975         0.000009     -0.072263     -0.123564
      3.24527      9.01225     14.25729        -0.008815     -0.014389     -0.097493
      1.86778      3.35167     14.22239         0.029068     -0.030729     -0.130829
      6.09718      8.99733     14.26541         0.031666     -0.021494     -0.096112
      4.69554     10.25182      8.57399         0.013693     -0.026424     -0.069546
      6.72587      0.28356     11.55321         0.030948      0.013783     -0.054771
      6.78218      5.71364     11.64262        -0.005842     -0.001449     -0.074676
      0.42699      6.60630     14.72320        -0.019772      0.095954     -0.090984
      0.41114      4.79637      8.77577         0.009728      0.048602      0.120343
      4.65997      1.20389     14.35471         0.001542     -0.005883     -0.047098
      0.43014      1.33268      8.41971         0.007820      0.053200      0.029759
      4.66553      6.58062      8.49755         0.052371      0.046577      0.043258
      2.34245      5.74365     11.62317         0.030800      0.002310     -0.072569
      2.68898      0.25921     11.57364        -0.016232     -0.001643     -0.085825
      0.42732     10.29927     14.69808         0.016075     -0.028614     -0.041875
      4.62169      4.65948     14.78727         0.014701     -0.013127     -0.058285
 -----------------------------------------------------------------------------------
    total drift:                                0.000030      0.020785     -0.012598
```

For CO₂ alone:

```
  FREE ENERGIE OF THE ION-ELECTRON SYSTEM (eV)
  ---------------------------------------------------
  free  energy   TOTEN  =       -25.19075556 eV

  energy  without entropy=      -25.19075556  energy(sigma->0) =      -25.19075556
```

So E = −946.9044 − (−921.2932) − (−25.1908) = −0.421 eV, against PET-MAD's −0.614. The largest force on the molecule's atoms is 0.17 eV/Å.

## Result

| Molecule | PET-MAD (eV) | DFT at that geometry, where checked (eV) | Closest contacts (Å) |
| --- | --- | --- | --- |
| NH₃ | −0.82 | −0.81 | N–Cd 2.36, H–O 2.44 |
| H₂O | −0.81 | −0.79 | H–O 1.84, O–Sr 2.60 |
| CO₂ | −0.61 | −0.42 | O–Sr 2.74, C–O 2.79 |
| CO | −0.34 |  | C–Sr 3.01, O–O 3.76 |
| H₂O, split | 0.55 or lower |  | H–O 0.98, O–Pb 2.23 |

DFT differs from PET-MAD by 0.00, +0.02 and +0.19 eV. The largest in size, 0.19 eV, is taken as PET-MAD's error bar for the molecules that were checked.

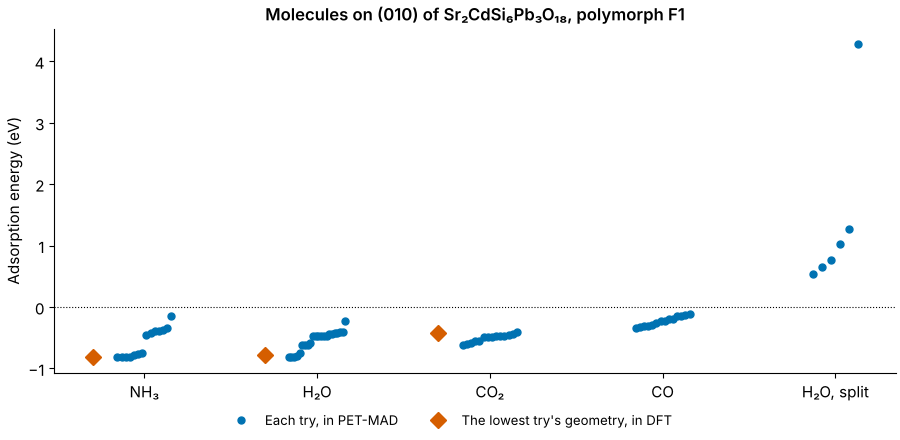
The adsorption energy at the end of each try that counts. Below zero the molecule is bound.

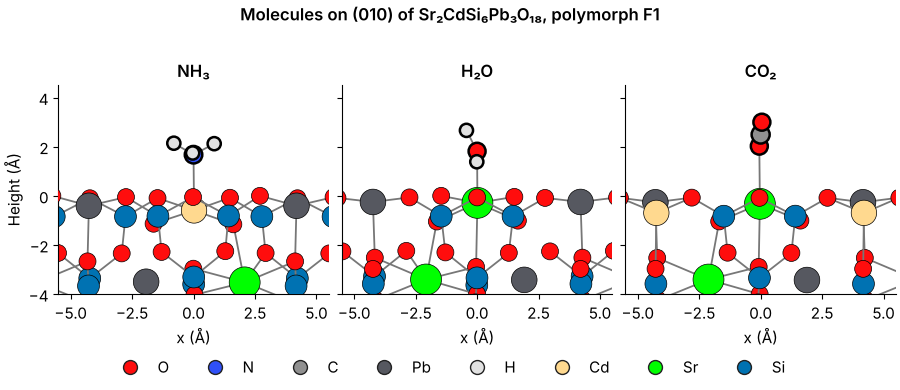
The geometries of the most strongly bound molecules in PET-MAD, seen along y, with a slice of the slab 7.2 Å deep. The molecule's atoms have heavy outlines and are drawn in front, and heights are from the face's outermost atom, which can lie outside the slice.

## Limits

These are static energies at 0 K for one molecule in each cell, with no zero-point energy or entropy. No barrier to splitting was calculated, and a search from random starts can miss the lowest site. Molecules with a spin, such as O₂, were left out, as PET-MAD has none. CO₂ was only started straight, and its lowest try stayed nearly so. Bent and bonded to the face, it might bind far more strongly. The lowest try of H₂O, split hadn't finished relaxing, so its energy is an upper bound in PET-MAD. Under H₂O, split, an atom of the face moves 1.8 Å. Spin–orbit coupling is left out, though it is strong in Pb.
